# The search for the structures of RbXeF3

The nominal charges in RbXeF3 are Rb +1, Xe +2 and F -1. A search relaxed 33563 starts, in cells of up to 60 atoms, and found 2401 distinct states, numbered from the lowest. These energies come from a learned interatomic potential, not from DFT, and are for static structures at zero pressure. They are in meV per atom above the lowest state. A structure is given by its space group, its conventional cell in Å and degrees, and one atom of each site, with its Wyckoff position and fractional coordinates. Wave vectors and meshes refer to the primitive cell that was calculated, which isn't always the one printed. An atom's neighbours are those within 1.2 times the distance of its nearest, with each distance scaled by the two atoms' covalent radii, and any within the sum of those radii.

## The course of the search

Of the states, 7 lie within 5 meV/atom of the lowest, 45 within 10, 416 within 25, 1982 within 50 and 2295 within 100. After the first search, 3 more lineages each began from starts of their own, and then all were merged. Before the merger the first search ended at 0.0 meV/atom, and the others at 0.0, +6.8 and +0.4. No start reached the lowest state directly: it came from changing or reordering another. Within 50 meV/atom of it, starts reached 1982 states, 1461 of them only once and 179 twice. By the Chao1 estimate about 5925 more in that range were missed.

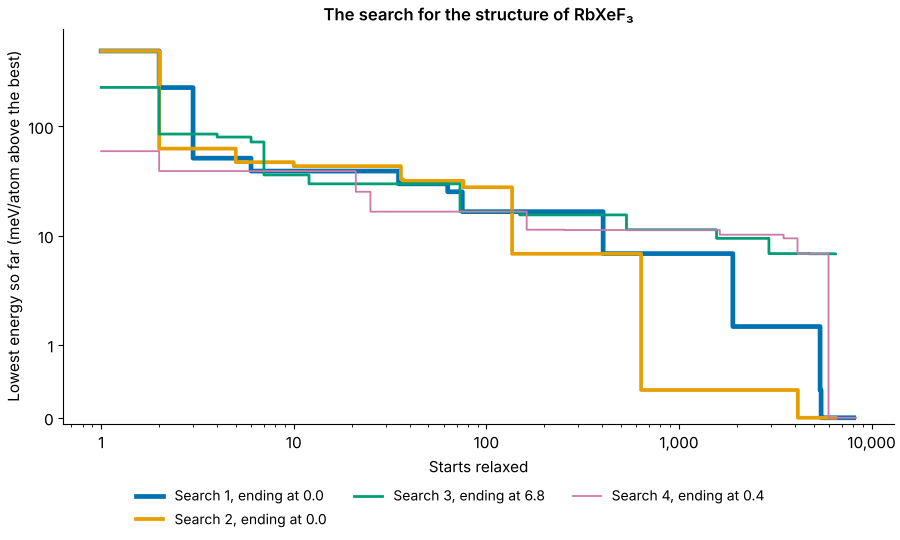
The lowest energy against the number of starts in 4 independent searches, which ended at 0.0, 0.0, 6.8 and 0.4 meV/atom above the lowest state. The curves use each state's final energy, so a curve can fall below the end that its search recorded. They were then merged, and 3,960 more starts, not shown, found nothing lower. The energy axis is linear up to 1 meV/atom and logarithmic above.

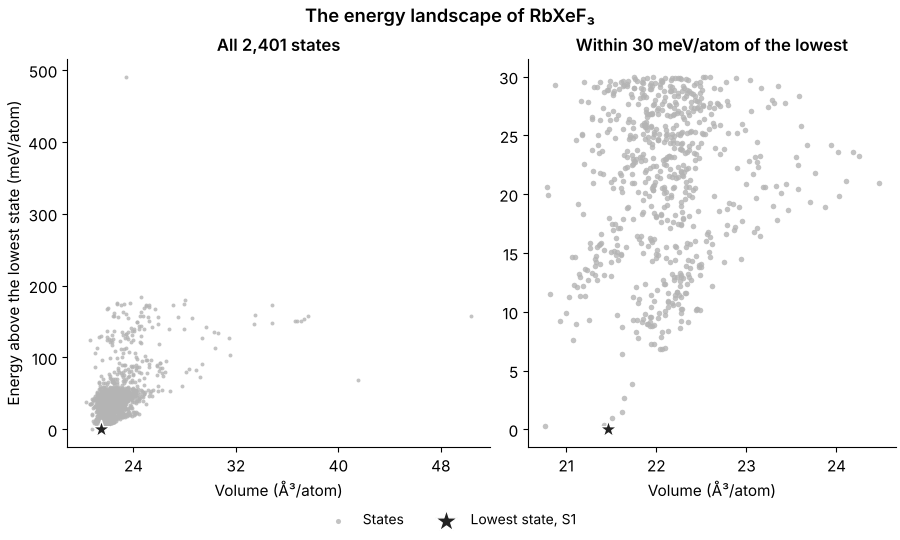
The energy and volume of the 2,401 states that the search relaxed fully, of which 646 lie within 30 meV/atom of the lowest. The lowest, S1, has space group P1 and 21.46 Å³/atom. Only the lower starts were followed to the end, so high states are under-counted.

## The low-lying structures

S1, with 20 atoms in the cell that was calculated:
P1; a 3.932, b 8.050, c 14.167, α 75.3, β 82.1, γ 90.0
Rb 0.523 0.181 0.883
Rb 0.915 0.328 0.099
Rb 0.923 0.840 0.084
Rb 0.515 0.669 0.899
Xe 0.147 0.057 0.634
Xe 0.288 0.451 0.348
Xe 0.782 0.948 0.361
Xe 0.653 0.559 0.621
F 0.023 0.925 0.882
F 0.414 0.584 0.101
F 0.422 0.085 0.087
F 0.017 0.424 0.895
F 0.110 0.238 0.708
F 0.326 0.270 0.274
F 0.818 0.766 0.288
F 0.618 0.741 0.694
F 0.746 0.130 0.434
F 0.689 0.377 0.548
F 0.248 0.623 0.429
F 0.187 0.884 0.554
Rb has 6 or 7 F at 2.74–3.10 Å; Xe has 2 F at 1.99–2.00 Å.
Volume 21.46 Å³/atom. Energy 0.0 meV/atom.
By those neighbours, the Rb polyhedra share corners, edges and faces with one another and form sheets; no two Xe share an anion. All the bonds between cations and anions together form sheets.

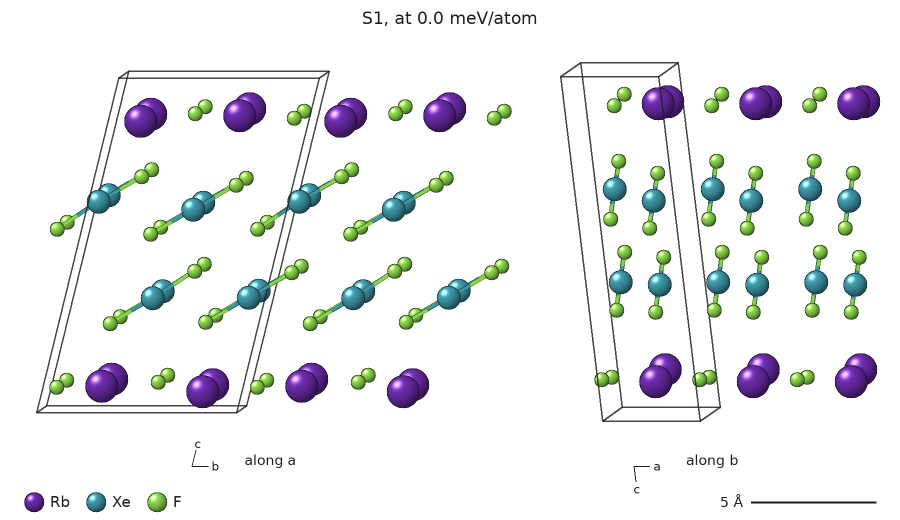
S1, at 0.0 meV/atom, seen along a (left) and along b (right), with its conventional cell outlined. The bonds of Rb are left out.

S2, with 20 atoms in the cell that was calculated:
Pmn21; a 6.858, b 15.615, c 3.878, α 90.0, β 90.0, γ 90.0
Rb 2a 0.500 0.834 0.851
Rb 2a 0.000 0.958 0.851
Xe 2a 0.000 0.430 0.349
Xe 2a 0.500 0.282 0.850
F 4b 0.709 0.430 0.349
F 4b 0.791 0.288 0.850
F 4b 0.747 0.896 0.351
Rb has 6 or 8 F at 2.75–3.07 Å; Xe has 2 F at 2.00 Å.
Volume 20.76 Å³/atom. Energy +0.3 meV/atom.
By those neighbours, the Rb polyhedra share corners, edges and faces with one another and form sheets; no two Xe share an anion. All the bonds between cations and anions together form isolated groups and sheets.

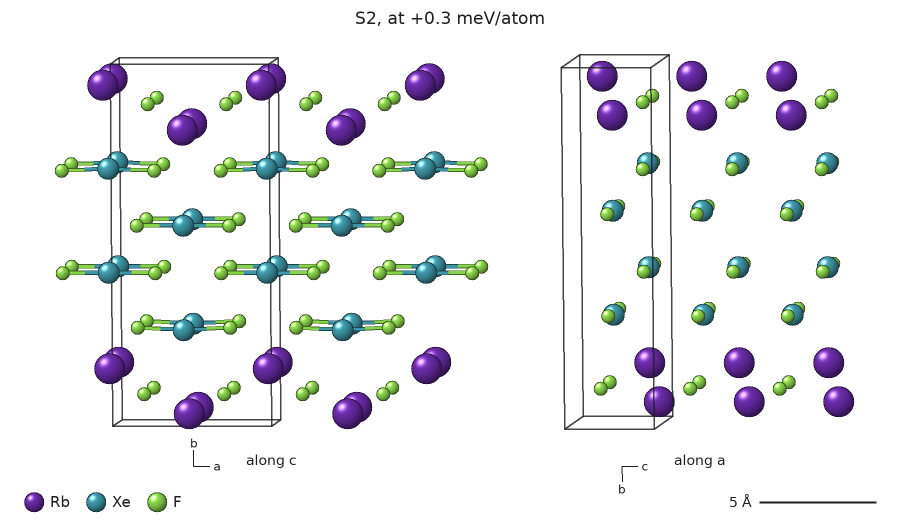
S2, at +0.3 meV/atom, seen along c (left) and along a (right), with its conventional cell outlined. The bonds of Rb are left out.

S3, with 20 atoms in the cell that was calculated:
C2/m; a 27.051, b 3.929, c 8.062, α 90.0, β 91.4, γ 90.0
Rb 4i 0.196 0.000 0.619
Rb 4i 0.296 0.500 0.876
Xe 4i 0.433 0.500 0.129
Xe 4i 0.070 0.500 0.373
F 4i 0.196 0.500 0.873
F 4i 0.299 0.000 0.632
F 4i 0.030 0.000 0.652
F 4i 0.391 0.000 0.413
F 4i 0.030 0.500 0.161
F 4i 0.101 0.000 0.091
Rb has 6 or 7 F at 2.73–3.08 Å; Xe has 2 F at 1.99–2.00 Å.
Volume 21.41 Å³/atom. Energy +0.4 meV/atom.
By those neighbours, the Rb polyhedra share corners, edges and faces with one another and form sheets; no two Xe share an anion. All the bonds between cations and anions together form sheets.

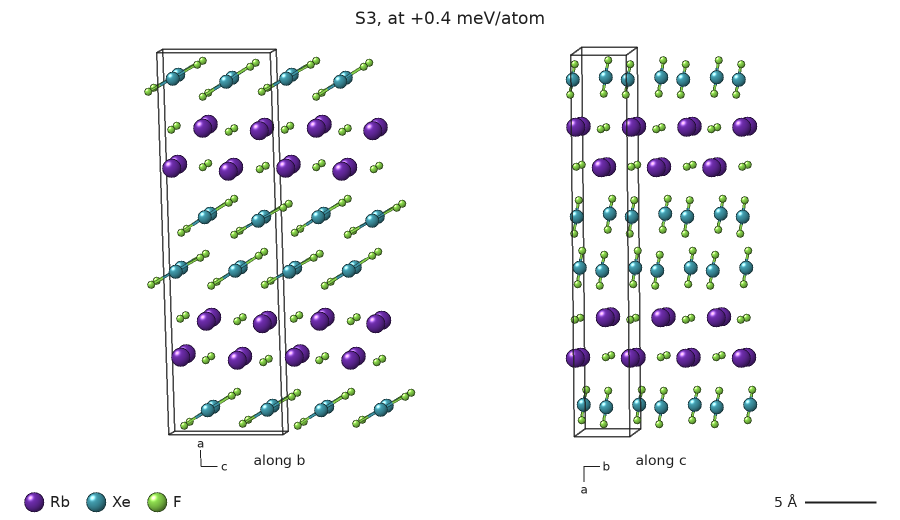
S3, at +0.4 meV/atom, seen along b (left) and along c (right), with its conventional cell outlined. The bonds of Rb are left out.

S4, with 20 atoms in the cell that was calculated:
P1; a 3.934, b 8.055, c 14.092, α 74.7, β 87.0, γ 90.0
Rb 0.287 0.598 0.389
Rb 0.753 0.253 0.599
Rb 0.759 0.759 0.583
Rb 0.301 0.100 0.393
Xe 0.647 0.478 0.124
Xe 0.690 0.870 0.857
Xe 0.193 0.374 0.849
Xe 0.135 0.980 0.125
F 0.797 0.853 0.381
F 0.255 0.002 0.595
F 0.256 0.508 0.592
F 0.793 0.346 0.394
F 0.636 0.657 0.199
F 0.704 0.687 0.786
F 0.208 0.195 0.774
F 0.121 0.163 0.196
F 0.154 0.801 0.050
F 0.177 0.546 0.928
F 0.676 0.052 0.930
F 0.655 0.302 0.047
Rb has 6 or 7 F at 2.73–3.12 Å; Xe has 2 F at 1.99–2.00 Å.
Volume 21.50 Å³/atom. Energy +0.9 meV/atom.
By those neighbours, the Rb polyhedra share corners, edges and faces with one another and form sheets; no two Xe share an anion. All the bonds between cations and anions together form sheets.

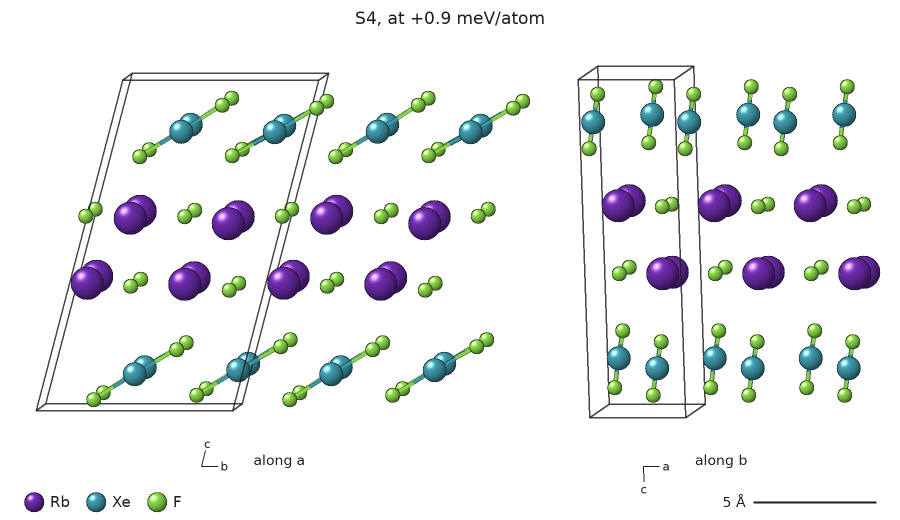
S4, at +0.9 meV/atom, seen along a (left) and along b (right), with its conventional cell outlined. The bonds of Rb are left out.

S5, with 20 atoms in the cell that was calculated:
P-1; a 3.941, b 8.045, c 13.638, α 88.9, β 89.6, γ 90.0
Rb 2i 0.259 0.878 0.900
Rb 2i 0.754 0.622 0.099
Xe 2i 0.992 0.129 0.635
Xe 2i 0.497 0.371 0.365
F 2i 0.754 0.129 0.898
F 2i 0.249 0.371 0.103
F 2i 0.990 0.912 0.708
F 2i 0.498 0.588 0.293
F 2i 0.501 0.845 0.559
F 2i 0.003 0.656 0.441
Rb has 6 F at 2.75–2.84 Å; Xe has 2 F at 1.99–2.00 Å.
Volume 21.62 Å³/atom. Energy +1.5 meV/atom.
By those neighbours, the Rb polyhedra share corners and edges with one another and form sheets; no two Xe share an anion. All the bonds between cations and anions together form sheets.

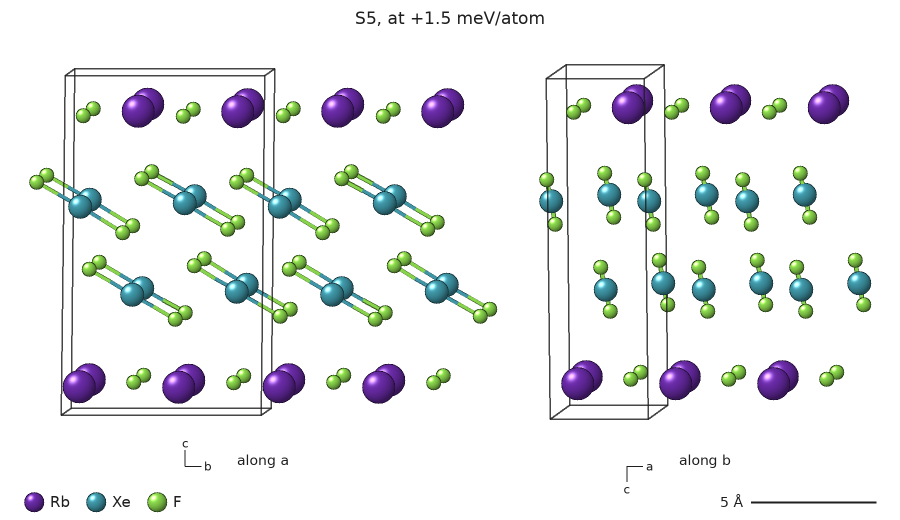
S5, at +1.5 meV/atom, seen along a (left) and along b (right), with its conventional cell outlined. The bonds of Rb are left out.

S6, with 60 atoms in the cell that was calculated:
P1; a 3.931, b 8.046, c 41.206, α 85.0, β 90.0, γ 90.0
Rb 0.831 0.934 0.705
Rb 0.848 0.025 0.964
Rb 0.851 0.526 0.969
Rb 0.831 0.441 0.700
Rb 0.869 0.135 0.374
Rb 0.334 0.721 0.634
Rb 0.332 0.215 0.639
Rb 0.872 0.641 0.369
Rb 0.352 0.747 0.035
Rb 0.374 0.922 0.303
Rb 0.373 0.415 0.308
Rb 0.350 0.245 0.030
Xe 0.330 0.132 0.788
Xe 0.332 0.825 0.881
Xe 0.830 0.324 0.878
Xe 0.830 0.633 0.792
Xe 0.349 0.333 0.457
Xe 0.845 0.523 0.551
Xe 0.347 0.025 0.548
Xe 0.847 0.831 0.460
Xe 0.364 0.971 0.122
Xe 0.880 0.722 0.221
Xe 0.381 0.224 0.217
Xe 0.863 0.476 0.119
F 0.331 0.190 0.706
F 0.350 0.771 0.967
F 0.350 0.279 0.964
F 0.331 0.687 0.701
F 0.330 0.929 0.763
F 0.334 0.026 0.906
F 0.830 0.531 0.902
F 0.830 0.429 0.768
F 0.831 0.119 0.855
F 0.830 0.838 0.816
F 0.330 0.628 0.855
F 0.330 0.329 0.814
F 0.371 0.391 0.375
F 0.833 0.465 0.633
F 0.833 0.969 0.638
F 0.371 0.887 0.370
F 0.351 0.129 0.433
F 0.844 0.727 0.575
F 0.347 0.229 0.572
F 0.847 0.627 0.436
F 0.346 0.821 0.523
F 0.848 0.035 0.485
F 0.847 0.325 0.524
F 0.347 0.530 0.484
F 0.851 0.997 0.031
F 0.874 0.665 0.302
F 0.873 0.170 0.307
F 0.851 0.490 0.036
F 0.365 0.748 0.147
F 0.880 0.927 0.245
F 0.380 0.430 0.240
F 0.864 0.257 0.146
F 0.381 0.015 0.195
F 0.862 0.700 0.093
F 0.880 0.523 0.195
F 0.364 0.197 0.098
Rb has 6 or 7 F at 2.72–3.15 Å; Xe has 2 F at 1.99–2.00 Å.
Volume 21.64 Å³/atom. Energy +2.6 meV/atom.
By those neighbours, the Rb polyhedra share corners, edges and faces with one another and form sheets; no two Xe share an anion. All the bonds between cations and anions together form sheets.

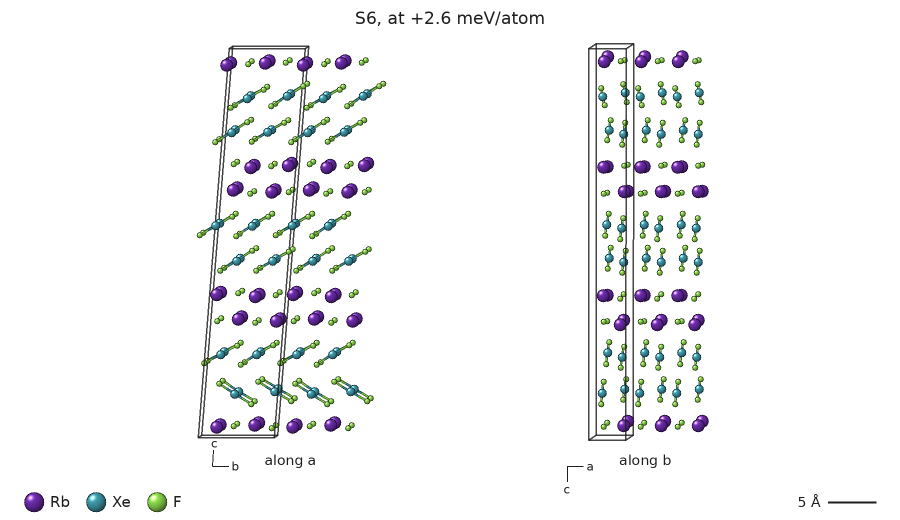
S6, at +2.6 meV/atom, seen along a (left) and along b (right), with its conventional cell outlined. The bonds of Rb are left out.

S7, with 60 atoms in the cell that was calculated:
P1; a 3.928, b 8.041, c 41.491, α 84.4, β 88.4, γ 90.0
Rb 0.824 0.930 0.704
Rb 0.769 0.008 0.962
Rb 0.768 0.509 0.966
Rb 0.823 0.438 0.699
Rb 0.922 0.147 0.375
Rb 0.340 0.722 0.633
Rb 0.342 0.215 0.639
Rb 0.927 0.654 0.370
Rb 0.248 0.725 0.032
Rb 0.448 0.937 0.304
Rb 0.445 0.430 0.309
Rb 0.248 0.226 0.029
Xe 0.317 0.124 0.786
Xe 0.292 0.812 0.880
Xe 0.793 0.311 0.876
Xe 0.818 0.625 0.790
Xe 0.375 0.340 0.458
Xe 0.846 0.527 0.551
Xe 0.345 0.029 0.548
Xe 0.871 0.838 0.461
Xe 0.440 0.983 0.122
Xe 0.989 0.745 0.221
Xe 0.485 0.244 0.219
Xe 0.718 0.451 0.125
F 0.322 0.187 0.705
F 0.269 0.755 0.964
F 0.269 0.261 0.962
F 0.323 0.683 0.700
F 0.322 0.922 0.762
F 0.285 0.013 0.904
F 0.786 0.517 0.900
F 0.825 0.422 0.766
F 0.800 0.107 0.853
F 0.810 0.828 0.814
F 0.299 0.617 0.853
F 0.311 0.320 0.813
F 0.424 0.403 0.375
F 0.842 0.465 0.633
F 0.841 0.969 0.637
F 0.426 0.899 0.371
F 0.384 0.138 0.433
F 0.840 0.729 0.575
F 0.338 0.232 0.572
F 0.878 0.636 0.437
F 0.353 0.826 0.523
F 0.865 0.042 0.485
F 0.852 0.330 0.525
F 0.365 0.537 0.484
F 0.746 0.976 0.030
F 0.947 0.680 0.304
F 0.946 0.185 0.308
F 0.752 0.473 0.032
F 0.186 0.161 0.095
F 0.972 0.945 0.246
F 0.486 0.450 0.242
F 0.969 0.277 0.153
F 0.485 0.039 0.195
F 0.454 0.623 0.098
F 0.008 0.550 0.195
F 0.695 0.808 0.148
Rb has 6 or 7 F at 2.72–3.16 Å; Xe has 2 F at 1.99–2.01 Å.
Volume 21.73 Å³/atom. Energy +3.9 meV/atom.
By those neighbours, the Rb polyhedra share corners, edges and faces with one another and form sheets; no two Xe share an anion. All the bonds between cations and anions together form sheets.

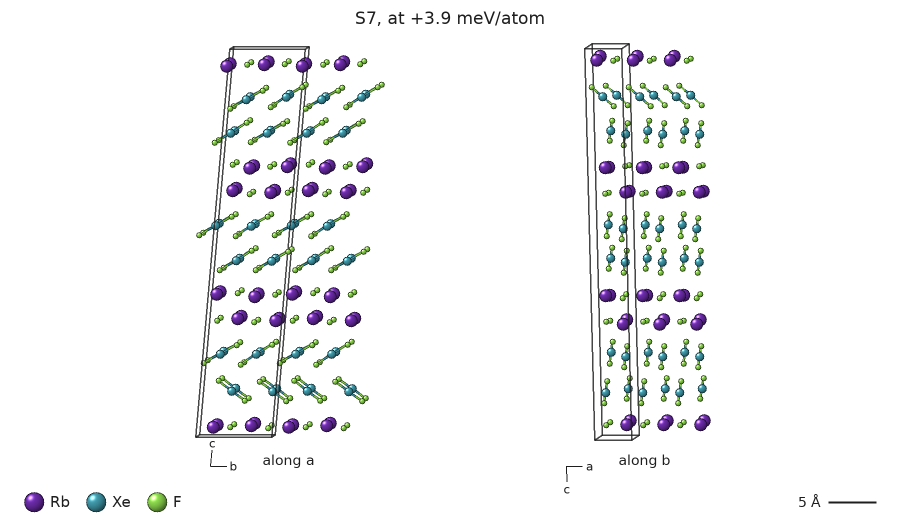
S7, at +3.9 meV/atom, seen along a (left) and along b (right), with its conventional cell outlined. The bonds of Rb are left out.

S8, with 20 atoms in the cell that was calculated:
Pm; a 6.803, b 3.957, c 16.062, α 90.0, β 90.1, γ 90.0
Rb 1a 0.271 0.000 0.179
Rb 1a 0.265 0.000 0.950
Rb 1b 0.764 0.500 0.049
Rb 1b 0.773 0.500 0.820
Xe 1b 0.768 0.500 0.566
Xe 1a 0.268 0.000 0.709
Xe 1b 0.766 0.500 0.289
Xe 1a 0.267 0.000 0.432
F 1b 0.475 0.500 0.567
F 1a 0.565 0.000 0.709
F 1b 0.172 0.500 0.070
F 1b 0.473 0.500 0.290
F 1b 0.063 0.500 0.290
F 1a 0.655 0.000 0.155
F 1b 0.061 0.500 0.567
F 1a 0.975 0.000 0.708
F 1a 0.561 0.000 0.432
F 1a 0.674 0.000 0.928
F 1b 0.158 0.500 0.844
F 1a 0.974 0.000 0.431
Rb has 5 or 7 F at 2.65–3.02 Å; Xe has 2 F at 1.99–2.02 Å.
Volume 21.62 Å³/atom. Energy +6.4 meV/atom.
By those neighbours, the Rb polyhedra share corners, edges and faces with one another and form sheets; no two Xe share an anion. All the bonds between cations and anions together form isolated groups and sheets.

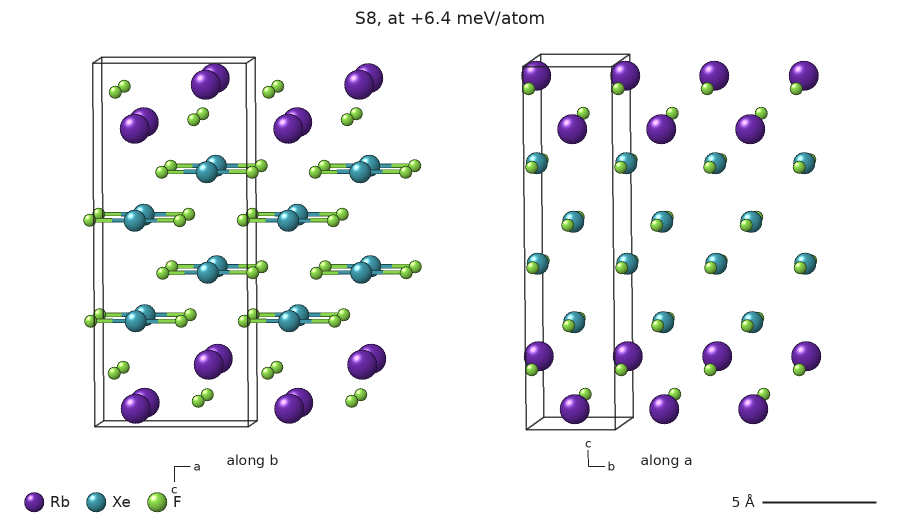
S8, at +6.4 meV/atom, seen along b (left) and along a (right), with its conventional cell outlined. The bonds of Rb are left out.

S9, with 10 atoms in the cell that was calculated:
P-1; a 4.278, b 5.461, c 9.453, α 91.5, β 92.8, γ 91.3
Rb 2i 0.261 0.754 0.592
Xe 2i 0.223 0.736 0.154
F 2i 0.258 0.254 0.581
F 2i 0.036 0.964 0.846
F 2i 0.479 0.435 0.148
Rb has 6 F at 2.69–2.87 Å; Xe has 2 F at 2.00 Å.
Volume 22.04 Å³/atom. Energy +6.8 meV/atom.
By those neighbours, the Rb polyhedra share corners and edges with one another and form sheets; no two Xe share an anion. All the bonds between cations and anions together form sheets.

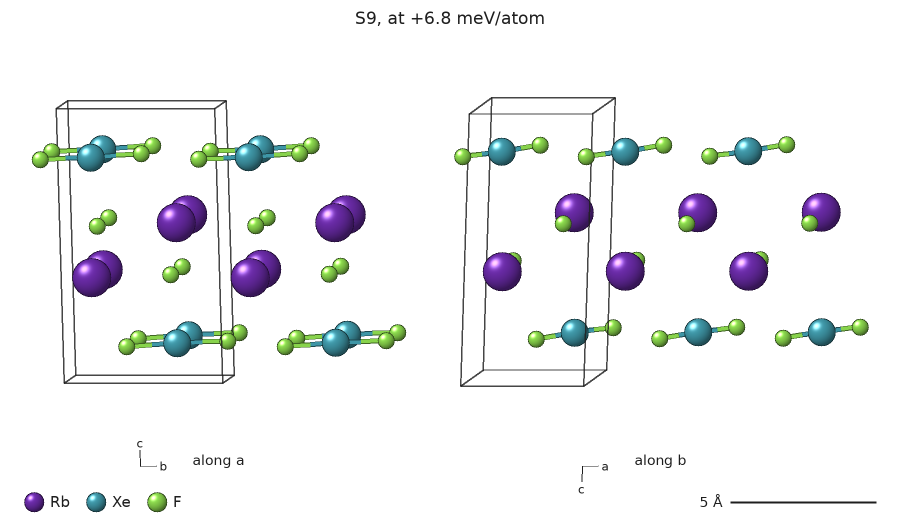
S9, at +6.8 meV/atom, seen along a (left) and along b (right), with its conventional cell outlined. The bonds of Rb are left out.

S10, with 10 atoms in the cell that was calculated:
P-1; a 4.281, b 5.455, c 9.459, α 90.9, β 91.8, γ 91.4
Rb 2i 0.256 0.253 0.592
Xe 2i 0.233 0.241 0.154
F 2i 0.255 0.752 0.581
F 2i 0.510 0.060 0.850
F 2i 0.973 0.540 0.153
Rb has 6 F at 2.69–2.87 Å; Xe has 2 F at 2.00 Å.
Volume 22.07 Å³/atom. Energy +6.9 meV/atom.
By those neighbours, the Rb polyhedra share corners and edges with one another and form sheets; no two Xe share an anion. All the bonds between cations and anions together form sheets.

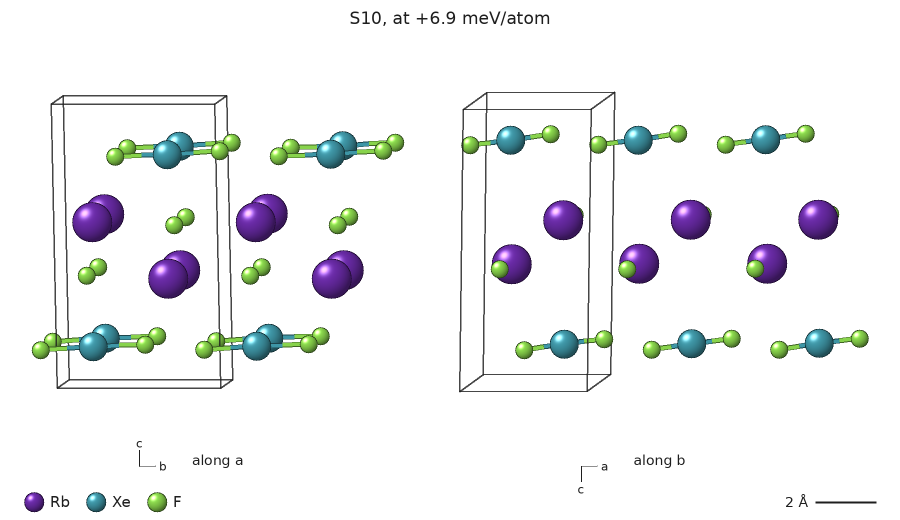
S10, at +6.9 meV/atom, seen along a (left) and along b (right), with its conventional cell outlined. The bonds of Rb are left out.

S11, with 10 atoms in the cell that was calculated:
P-1; a 4.283, b 5.452, c 9.466, α 90.4, β 90.8, γ 91.5
Rb 2i 0.253 0.751 0.592
Xe 2i 0.244 0.747 0.154
F 2i 0.252 0.251 0.581
F 2i 0.985 0.046 0.153
F 2i 0.498 0.553 0.849
Rb has 6 F at 2.70–2.86 Å; Xe has 2 F at 2.00 Å.
Volume 22.10 Å³/atom. Energy +6.9 meV/atom.
By those neighbours, the Rb polyhedra share corners and edges with one another and form sheets; no two Xe share an anion. All the bonds between cations and anions together form sheets.

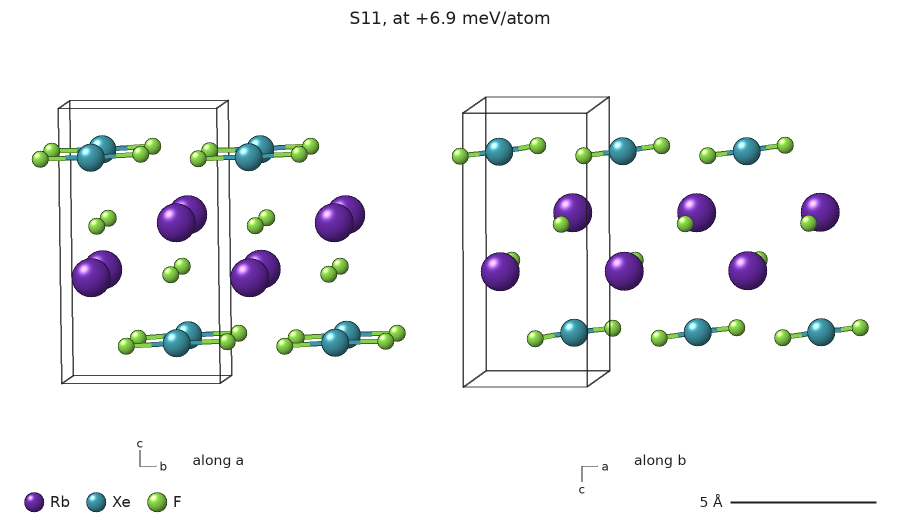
S11, at +6.9 meV/atom, seen along a (left) and along b (right), with its conventional cell outlined. The bonds of Rb are left out.

S12, with 60 atoms in the cell that was calculated:
P1; a 3.973, b 8.013, c 41.374, α 92.0, β 90.6, γ 90.0
Rb 0.333 0.056 0.705
Rb 0.353 0.892 0.960
Rb 0.353 0.394 0.967
Rb 0.334 0.550 0.700
Rb 0.297 0.945 0.377
Rb 0.826 0.287 0.634
Rb 0.827 0.792 0.639
Rb 0.296 0.441 0.372
Rb 0.862 0.144 0.030
Rb 0.789 0.177 0.306
Rb 0.790 0.683 0.311
Rb 0.860 0.666 0.030
Xe 0.837 0.835 0.787
Xe 0.846 0.115 0.879
Xe 0.345 0.616 0.876
Xe 0.336 0.333 0.791
Xe 0.806 0.725 0.459
Xe 0.317 0.507 0.552
Xe 0.816 0.006 0.549
Xe 0.306 0.226 0.462
Xe 0.560 0.914 0.124
Xe 0.285 0.394 0.225
Xe 0.782 0.899 0.220
Xe 0.357 0.429 0.108
F 0.834 0.799 0.706
F 0.853 0.148 0.963
F 0.853 0.640 0.964
F 0.833 0.304 0.701
F 0.835 0.046 0.763
F 0.848 0.904 0.904
F 0.348 0.404 0.900
F 0.334 0.544 0.767
F 0.343 0.828 0.853
F 0.339 0.121 0.815
F 0.843 0.321 0.853
F 0.839 0.630 0.813
F 0.797 0.689 0.377
F 0.326 0.544 0.634
F 0.327 0.038 0.638
F 0.797 0.195 0.373
F 0.803 0.936 0.435
F 0.319 0.296 0.576
F 0.819 0.795 0.572
F 0.303 0.438 0.439
F 0.814 0.218 0.525
F 0.309 0.014 0.486
F 0.314 0.713 0.526
F 0.809 0.519 0.485
F 0.359 0.903 0.025
F 0.289 0.434 0.305
F 0.290 0.928 0.310
F 0.360 0.410 0.035
F 0.865 0.906 0.086
F 0.280 0.185 0.250
F 0.792 0.684 0.244
F 0.036 0.607 0.123
F 0.771 0.113 0.198
F 0.681 0.251 0.094
F 0.289 0.593 0.197
F 0.256 0.923 0.162
Rb has 6 or 7 F at 2.69–3.12 Å; Xe has 2 F at 1.99–2.00 Å.
Volume 21.94 Å³/atom. Energy +7.2 meV/atom.
By those neighbours, the Rb polyhedra share corners, edges and faces with one another and form sheets; no two Xe share an anion. All the bonds between cations and anions together form sheets.

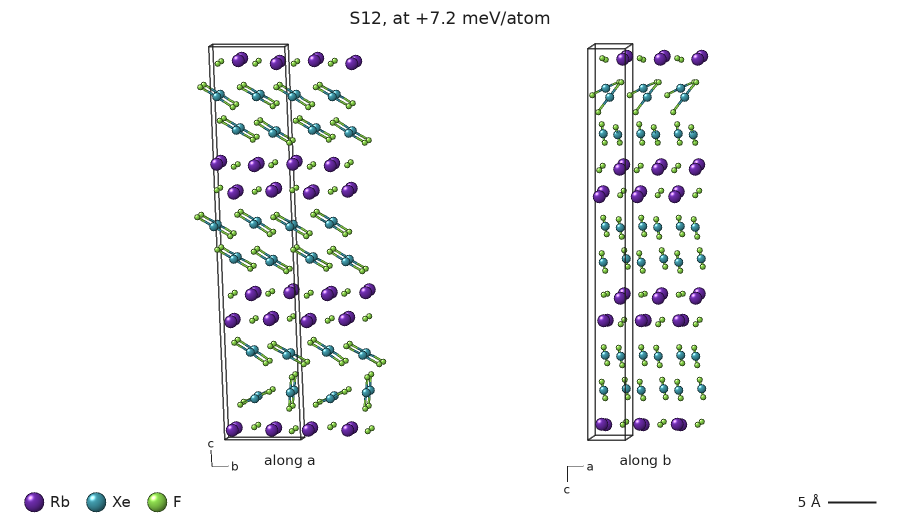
S12, at +7.2 meV/atom, seen along a (left) and along b (right), with its conventional cell outlined. The bonds of Rb are left out.

S13, with 20 atoms in the cell that was calculated:
P1; a 3.927, b 8.035, c 14.388, α 104.6, β 90.1, γ 90.0
Rb 0.619 0.898 0.594
Rb 0.117 0.560 0.399
Rb 0.117 0.071 0.414
Rb 0.617 0.409 0.609
Xe 0.609 0.789 0.866
Xe 0.610 0.213 0.156
Xe 0.110 0.707 0.147
Xe 0.110 0.286 0.854
F 0.118 0.652 0.597
F 0.617 0.814 0.399
F 0.617 0.313 0.408
F 0.118 0.154 0.611
F 0.609 0.970 0.793
F 0.611 0.460 0.228
F 0.110 0.956 0.215
F 0.110 0.467 0.781
F 0.609 0.611 0.941
F 0.109 0.459 0.079
F 0.609 0.967 0.081
F 0.109 0.115 0.934
Rb has 6 or 7 F at 2.73–3.12 Å; Xe has 2 F at 1.99–2.00 Å.
Volume 21.97 Å³/atom. Energy +7.3 meV/atom.
By those neighbours, the Rb polyhedra share corners, edges and faces with one another and form sheets; no two Xe share an anion. All the bonds between cations and anions together form sheets.

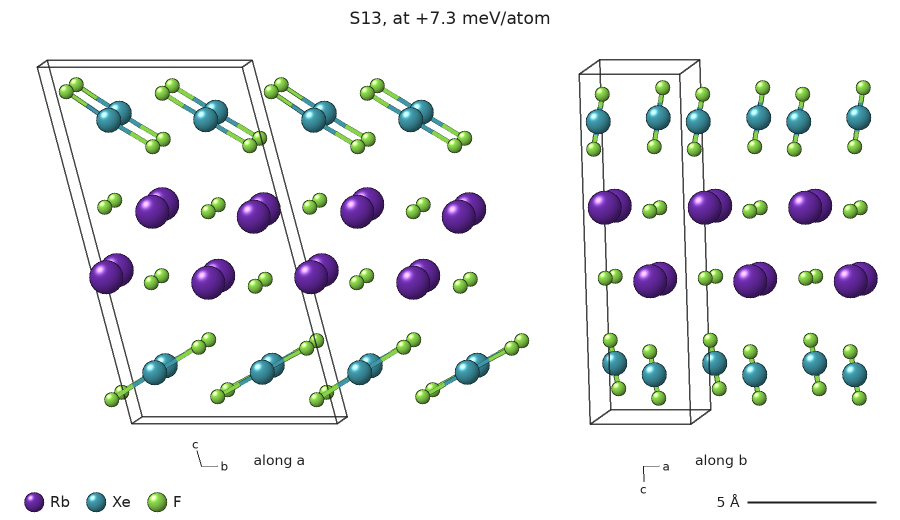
S13, at +7.3 meV/atom, seen along a (left) and along b (right), with its conventional cell outlined. The bonds of Rb are left out.

S14, with 20 atoms in the cell that was calculated:
P21/m; a 6.947, b 4.100, c 15.045, α 90.0, β 100.4, γ 90.0
Rb 2e 0.880 0.750 0.824
Rb 2e 0.285 0.750 0.004
Xe 2e 0.223 0.250 0.432
Xe 2e 0.663 0.750 0.271
F 2e 0.935 0.250 0.431
F 2e 0.957 0.750 0.286
F 2e 0.058 0.250 0.917
F 2e 0.625 0.250 0.732
F 2e 0.537 0.750 0.880
F 2e 0.510 0.250 0.429
Rb has 6 or 7 F at 2.66–2.98 Å; Xe has 2 F at 2.00–2.01 Å.
Volume 21.08 Å³/atom. Energy +7.6 meV/atom.
By those neighbours, the Rb polyhedra share corners, edges and faces with one another and form sheets; no two Xe share an anion. All the bonds between cations and anions together form isolated groups and sheets.

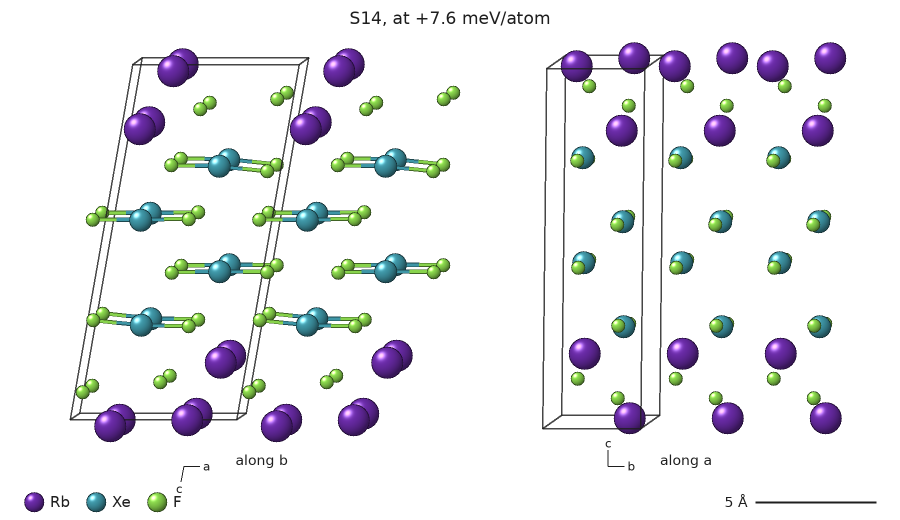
S14, at +7.6 meV/atom, seen along b (left) and along a (right), with its conventional cell outlined. The bonds of Rb are left out.

S15, with 20 atoms in the cell that was calculated:
Pm; a 6.816, b 3.981, c 16.079, α 90.0, β 92.4, γ 90.0
Rb 1a 0.758 0.000 0.816
Rb 1a 0.783 0.000 0.043
Rb 1b 0.269 0.500 0.946
Rb 1b 0.188 0.500 0.179
Xe 1b 0.215 0.500 0.431
Xe 1a 0.702 0.000 0.288
Xe 1b 0.241 0.500 0.706
Xe 1a 0.728 0.000 0.564
F 1b 0.508 0.500 0.430
F 1a 0.405 0.000 0.288
F 1a 0.144 0.000 0.841
F 1b 0.538 0.500 0.706
F 1b 0.949 0.500 0.705
F 1b 0.673 0.500 0.925
F 1b 0.922 0.500 0.430
F 1a 0.994 0.000 0.289
F 1a 0.435 0.000 0.565
F 1a 0.199 0.000 0.065
F 1b 0.799 0.500 0.157
F 1a 0.021 0.000 0.564
Rb has 5 or 7 F at 2.64–3.02 Å; Xe has 2 F at 1.99–2.02 Å.
Volume 21.79 Å³/atom. Energy +7.8 meV/atom.
By those neighbours, the Rb polyhedra share corners, edges and faces with one another and form sheets; no two Xe share an anion. All the bonds between cations and anions together form isolated groups and sheets.

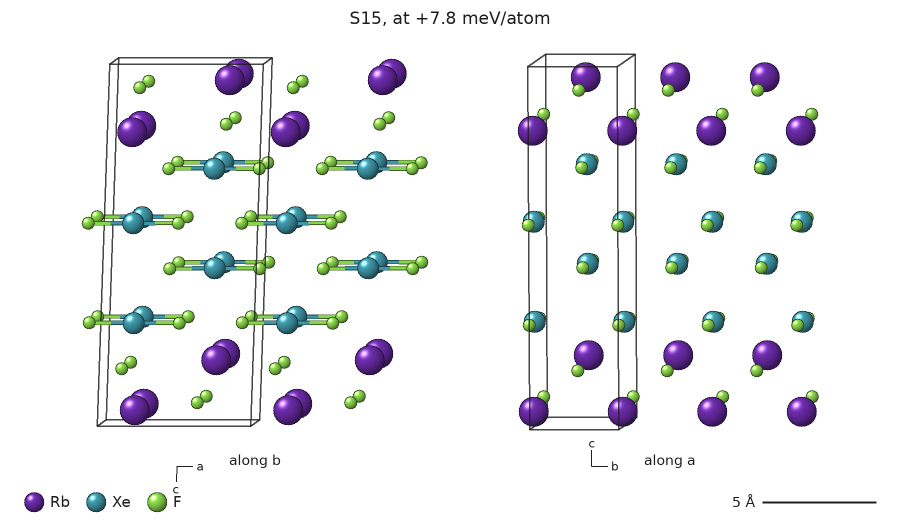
S15, at +7.8 meV/atom, seen along b (left) and along a (right), with its conventional cell outlined. The bonds of Rb are left out.

S16, with 20 atoms in the cell that was calculated:
P1; a 3.934, b 8.029, c 14.490, α 104.9, β 94.0, γ 90.0
Rb 0.142 0.056 0.880
Rb 0.701 0.397 0.082
Rb 0.687 0.901 0.081
Rb 0.146 0.563 0.895
Xe 0.577 0.706 0.638
Xe 0.010 0.778 0.341
Xe 0.498 0.279 0.345
Xe 0.074 0.200 0.628
F 0.643 0.804 0.884
F 0.195 0.653 0.091
F 0.193 0.146 0.078
F 0.643 0.311 0.886
F 0.596 0.955 0.709
F 0.479 0.456 0.271
F 0.990 0.961 0.271
F 0.092 0.449 0.696
F 0.026 0.602 0.417
F 0.056 0.950 0.560
F 0.522 0.105 0.422
F 0.558 0.460 0.563
Rb has 6 or 7 F at 2.74–3.10 Å; Xe has 2 F at 1.99–2.00 Å.
Volume 22.05 Å³/atom. Energy +7.8 meV/atom.
By those neighbours, the Rb polyhedra share corners, edges and faces with one another and form sheets; no two Xe share an anion. All the bonds between cations and anions together form sheets.

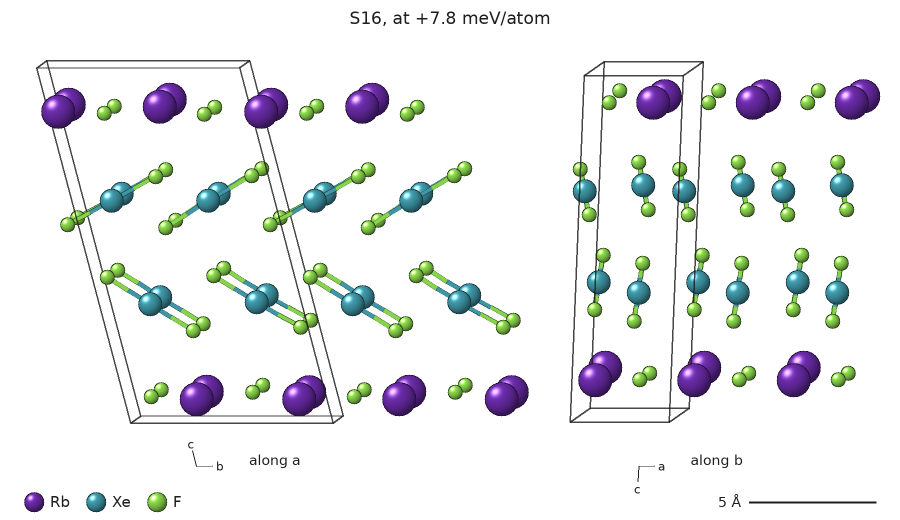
S16, at +7.8 meV/atom, seen along a (left) and along b (right), with its conventional cell outlined. The bonds of Rb are left out.

S17, with 60 atoms in the cell that was calculated:
P1; a 3.978, b 8.003, c 41.163, α 94.4, β 90.3, γ 90.1
Rb 0.171 0.070 0.705
Rb 0.193 0.961 0.962
Rb 0.195 0.463 0.970
Rb 0.171 0.563 0.700
Rb 0.155 0.894 0.375
Rb 0.668 0.286 0.634
Rb 0.667 0.793 0.639
Rb 0.154 0.388 0.369
Rb 0.697 0.230 0.033
Rb 0.651 0.109 0.304
Rb 0.651 0.618 0.308
Rb 0.702 0.746 0.031
Xe 0.676 0.866 0.788
Xe 0.681 0.165 0.881
Xe 0.180 0.666 0.878
Xe 0.176 0.365 0.792
Xe 0.661 0.690 0.458
Xe 0.167 0.491 0.551
Xe 0.667 0.989 0.548
Xe 0.162 0.192 0.461
Xe 0.444 0.931 0.120
Xe 0.150 0.313 0.223
Xe 0.651 0.815 0.216
Xe 0.983 0.436 0.117
F 0.671 0.813 0.706
F 0.694 0.218 0.965
F 0.695 0.708 0.965
F 0.671 0.317 0.701
F 0.674 0.072 0.763
F 0.684 0.960 0.905
F 0.182 0.458 0.902
F 0.175 0.572 0.768
F 0.179 0.873 0.854
F 0.177 0.158 0.816
F 0.679 0.366 0.855
F 0.677 0.666 0.814
F 0.654 0.637 0.375
F 0.167 0.543 0.634
F 0.168 0.039 0.638
F 0.654 0.142 0.371
F 0.659 0.897 0.434
F 0.168 0.284 0.575
F 0.669 0.783 0.572
F 0.160 0.399 0.437
F 0.665 0.196 0.524
F 0.163 0.985 0.485
F 0.166 0.692 0.525
F 0.663 0.490 0.484
F 0.203 0.984 0.027
F 0.151 0.368 0.303
F 0.151 0.863 0.308
F 0.190 0.499 0.038
F 0.752 0.016 0.087
F 0.151 0.106 0.248
F 0.654 0.608 0.240
F 0.655 0.585 0.142
F 0.646 0.029 0.194
F 0.302 0.278 0.094
F 0.148 0.507 0.196
F 0.147 0.840 0.154
Rb has 6 or 7 F at 2.68–3.13 Å; Xe has 2 F at 1.99–2.00 Å.
Volume 21.78 Å³/atom. Energy +8.2 meV/atom.

S18, with 20 atoms in the cell that was calculated:
P1; a 4.273, b 5.478, c 18.972, α 90.9, β 96.2, γ 90.7
Rb 0.321 0.221 0.203
Rb 0.876 0.726 0.296
Rb 0.213 0.251 0.703
Rb 0.768 0.757 0.796
Xe 0.778 0.718 0.076
Xe 0.368 0.223 0.423
Xe 0.730 0.733 0.575
Xe 0.311 0.260 0.923
F 0.120 0.526 0.435
F 0.520 0.019 0.077
F 0.032 0.415 0.073
F 0.612 0.918 0.414
F 0.860 0.228 0.290
F 0.334 0.721 0.209
F 0.056 0.563 0.926
F 0.978 0.037 0.563
F 0.485 0.424 0.585
F 0.569 0.959 0.923
F 0.755 0.257 0.791
F 0.230 0.754 0.709
Rb has 6 F at 2.68–2.96 Å; Xe has 2 F at 2.00 Å.
Volume 22.07 Å³/atom. Energy +8.3 meV/atom.
By those neighbours, the Rb polyhedra share corners and edges with one another and form sheets; no two Xe share an anion. All the bonds between cations and anions together form sheets.

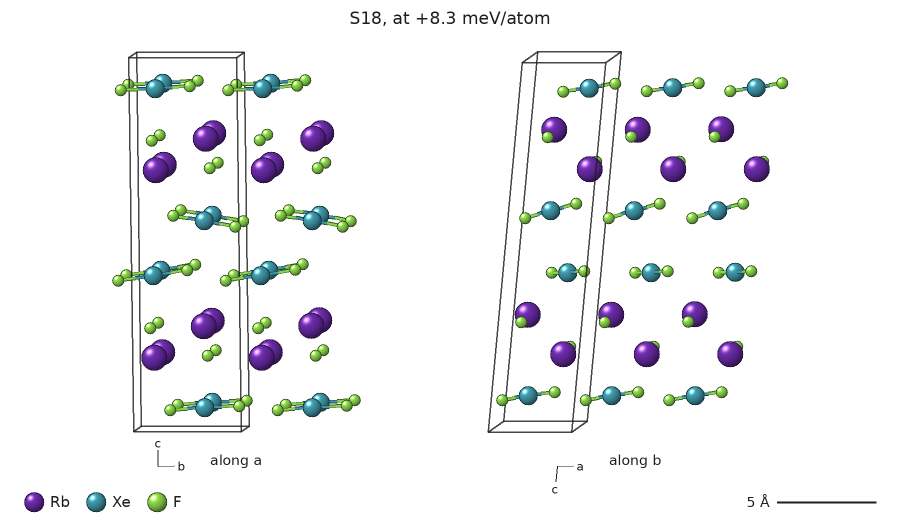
S18, at +8.3 meV/atom, seen along a (left) and along b (right), with its conventional cell outlined. The bonds of Rb are left out.

S19, with 20 atoms in the cell that was calculated:
P1; a 4.277, b 5.473, c 18.949, α 89.7, β 86.2, γ 89.3
Rb 0.136 0.205 0.206
Rb 0.600 0.704 0.298
Rb 0.947 0.213 0.707
Rb 0.411 0.711 0.799
Xe 0.600 0.697 0.079
Xe 0.064 0.200 0.425
Xe 0.482 0.716 0.580
Xe 0.940 0.200 0.926
F 0.323 0.501 0.426
F 0.348 0.003 0.067
F 0.849 0.388 0.088
F 0.806 0.898 0.427
F 0.610 0.203 0.293
F 0.122 0.707 0.212
F 0.191 0.501 0.937
F 0.741 0.017 0.578
F 0.222 0.415 0.579
F 0.693 0.895 0.917
F 0.424 0.213 0.794
F 0.937 0.713 0.712
Rb has 6 F at 2.68–2.95 Å; Xe has 2 F at 2.00 Å.
Volume 22.12 Å³/atom. Energy +8.4 meV/atom.

S20, with 20 atoms in the cell that was calculated:
P1; a 4.297, b 5.472, c 18.948, α 90.9, β 91.5, γ 90.6
Rb 0.100 0.987 0.212
Rb 0.611 0.492 0.303
Rb 0.029 0.960 0.709
Rb 0.539 0.465 0.800
Xe 0.585 0.480 0.085
Xe 0.108 0.995 0.430
Xe 0.525 0.455 0.583
Xe 0.056 0.972 0.927
F 0.853 0.298 0.433
F 0.847 0.784 0.084
F 0.322 0.177 0.083
F 0.366 0.694 0.429
F 0.609 0.993 0.298
F 0.102 0.488 0.217
F 0.795 0.272 0.928
F 0.266 0.756 0.582
F 0.781 0.152 0.580
F 0.318 0.672 0.929
F 0.539 0.965 0.795
F 0.029 0.460 0.714
Rb has 6 F at 2.69–2.87 Å; Xe has 2 F at 2.00 Å.
Volume 22.27 Å³/atom. Energy +8.6 meV/atom.

S21, with 60 atoms in the cell that was calculated:
Pm; a 13.342, b 5.610, c 17.725, α 90.0, β 102.1, γ 90.0
Rb 1b 0.094 0.500 0.965
Rb 1b 0.648 0.500 0.554
Rb 1a 0.515 0.000 0.395
Rb 1a 0.196 0.000 0.321
Rb 1b 0.340 0.500 0.457
Rb 1b 0.051 0.500 0.173
Rb 1a 0.774 0.000 0.710
Rb 1a 0.473 0.000 0.603
Rb 1b 0.793 0.500 0.857
Rb 1b 0.370 0.500 0.246
Rb 1a 0.226 0.000 0.111
Rb 1a 0.919 0.000 0.014
Xe 1a 0.852 0.000 0.504
Xe 1a 0.870 0.000 0.243
Xe 1b 0.697 0.500 0.325
Xe 1b 0.042 0.500 0.416
Xe 1a 0.166 0.000 0.819
Xe 1a 0.195 0.000 0.593
Xe 1b 0.993 0.500 0.688
Xe 1b 0.403 0.500 0.749
Xe 1a 0.525 0.000 0.152
Xe 1a 0.575 0.000 0.880
Xe 1b 0.373 0.500 0.975
Xe 1b 0.715 0.500 0.064
F 1a 0.057 0.000 0.172
F 1a 0.647 0.000 0.554
F 1b 0.813 0.500 0.166
F 1b 0.793 0.500 0.428
F 1a 0.754 0.000 0.402
F 1a 0.773 0.000 0.140
F 1b 0.508 0.500 0.395
F 1b 0.201 0.500 0.311
F 1b 0.598 0.500 0.223
F 1b 0.941 0.500 0.316
F 1a 0.969 0.000 0.345
F 1a 0.625 0.000 0.253
F 1a 0.341 0.000 0.461
F 1a 0.101 0.000 0.973
F 1b 0.148 0.500 0.514
F 1b 0.960 0.500 0.573
F 1a 0.016 0.000 0.773
F 1a 0.089 0.000 0.496
F 1b 0.023 0.500 0.804
F 1b 0.466 0.500 0.595
F 1b 0.772 0.500 0.701
F 1b 0.251 0.500 0.705
F 1a 0.306 0.000 0.689
F 1a 0.946 0.000 0.608
F 1a 0.795 0.000 0.866
F 1a 0.365 0.000 0.257
F 1b 0.553 0.500 0.795
F 1b 0.478 0.500 0.072
F 1a 0.418 0.000 0.054
F 1a 0.547 0.000 0.764
F 1b 0.225 0.500 0.107
F 1b 0.920 0.500 0.013
F 1b 0.262 0.500 0.879
F 1b 0.621 0.500 0.960
F 1a 0.605 0.000 0.995
F 1a 0.317 0.000 0.863
Rb has 5 to 7 F at 2.65–3.22 Å (uncounted ones from 3.24); Xe has 2 F at 1.98–2.01 Å.
Volume 21.62 Å³/atom. Energy +8.7 meV/atom.

S22, with 60 atoms in the cell that was calculated:
Pm; a 13.378, b 5.628, c 17.677, α 90.0, β 98.2, γ 90.0
Rb 1a 0.917 0.000 0.796
Rb 1a 0.352 0.000 0.449
Rb 1b 0.479 0.500 0.600
Rb 1b 0.782 0.500 0.658
Rb 1a 0.653 0.000 0.526
Rb 1a 0.916 0.000 0.027
Rb 1b 0.224 0.500 0.306
Rb 1b 0.525 0.500 0.383
Rb 1a 0.258 0.000 0.160
Rb 1a 0.618 0.000 0.747
Rb 1b 0.768 0.500 0.890
Rb 1b 0.119 0.500 0.023
Xe 1b 0.143 0.500 0.498
Xe 1b 0.113 0.500 0.756
Xe 1a 0.295 0.000 0.669
Xe 1a 0.963 0.000 0.578
Xe 1b 0.811 0.500 0.157
Xe 1b 0.809 0.500 0.409
Xe 1a 0.003 0.000 0.310
Xe 1a 0.624 0.000 0.250
Xe 1b 0.452 0.500 0.839
Xe 1b 0.442 0.500 0.098
Xe 1a 0.620 0.000 0.001
Xe 1a 0.273 0.000 0.926
F 1b 0.905 0.500 0.793
F 1b 0.355 0.500 0.446
F 1a 0.175 0.000 0.829
F 1a 0.205 0.000 0.568
F 1b 0.236 0.500 0.596
F 1b 0.201 0.500 0.858
F 1a 0.490 0.000 0.600
F 1a 0.779 0.000 0.667
F 1a 0.388 0.000 0.768
F 1a 0.056 0.000 0.677
F 1b 0.026 0.500 0.654
F 1b 0.361 0.500 0.739
F 1b 0.643 0.500 0.522
F 1b 0.917 0.500 0.014
F 1a 0.866 0.000 0.481
F 1a 0.070 0.000 0.419
F 1b 0.913 0.500 0.251
F 1b 0.900 0.500 0.509
F 1a 0.935 0.000 0.201
F 1a 0.528 0.000 0.393
F 1a 0.234 0.000 0.308
F 1a 0.755 0.000 0.320
F 1b 0.712 0.500 0.312
F 1b 0.052 0.500 0.397
F 1b 0.241 0.500 0.160
F 1b 0.621 0.500 0.739
F 1a 0.493 0.000 0.178
F 1a 0.519 0.000 0.906
F 1b 0.547 0.500 0.937
F 1b 0.540 0.500 0.195
F 1a 0.773 0.000 0.886
F 1a 0.115 0.000 0.033
F 1a 0.725 0.000 0.094
F 1a 0.370 0.000 0.023
F 1b 0.344 0.500 0.001
F 1b 0.706 0.500 0.064
Rb has 5 to 7 F at 2.64–3.27 Å (uncounted ones from 3.25); Xe has 2 F at 1.99–2.01 Å.
Volume 21.95 Å³/atom. Energy +8.7 meV/atom.

S23, with 30 atoms in the cell that was calculated:
P21; a 4.368, b 16.387, c 9.191, α 90.0, β 90.1, γ 90.0
Rb 2a 0.254 0.746 0.892
Rb 2a 0.754 0.588 0.107
Rb 2a 0.750 0.917 0.080
Xe 2a 0.674 0.567 0.645
Xe 2a 0.175 0.766 0.354
Xe 2a 0.749 0.917 0.665
F 2a 0.255 0.582 0.936
F 2a 0.756 0.752 0.063
F 2a 0.774 0.795 0.666
F 2a 0.276 0.539 0.332
F 2a 0.850 0.682 0.370
F 2a 0.349 0.651 0.630
F 2a 0.250 0.917 0.903
F 2a 0.500 0.853 0.348
F 2a 0.001 0.980 0.349
Rb has 6 or 7 F at 2.69–3.18 Å; Xe has 2 F at 1.98–2.01 Å.
Volume 21.93 Å³/atom. Energy +8.8 meV/atom.

S24, with 20 atoms in the cell that was calculated:
Pmn21; a 4.006, b 16.062, c 6.831, α 90.0, β 90.0, γ 90.0
Rb 2a 0.500 0.183 0.722
Rb 2a 0.500 0.952 0.834
Xe 2a 0.000 0.566 0.225
Xe 2a 0.500 0.709 0.726
F 2a 0.000 0.567 0.518
F 2a 0.500 0.709 0.430
F 2a 0.000 0.069 0.744
F 2a 0.000 0.293 0.517
F 2a 0.500 0.161 0.336
F 2a 0.000 0.567 0.933
Rb has 5 or 7 F at 2.66–3.01 Å; Xe has 2 F at 1.99–2.02 Å.
Volume 21.98 Å³/atom. Energy +8.9 meV/atom.

S25, with 40 atoms in the cell that was calculated:
P-1; a 7.799, b 8.087, c 14.412, α 98.2, β 103.0, γ 90.1
Rb 2i 0.087 0.604 0.401
Rb 2i 0.918 0.904 0.599
Rb 2i 0.414 0.909 0.605
Rb 2i 0.583 0.607 0.407
Xe 2i 0.322 0.724 0.829
Xe 2i 0.794 0.756 0.105
Xe 2i 0.291 0.797 0.101
Xe 2i 0.819 0.686 0.828
F 2i 0.960 0.892 0.899
F 2i 0.460 0.554 0.900
F 2i 0.148 0.609 0.012
F 2i 0.650 0.898 0.017
F 2i 0.317 0.522 0.235
F 2i 0.938 0.612 0.193
F 2i 0.336 0.855 0.409
F 2i 0.837 0.845 0.404
F 2i 0.670 0.660 0.605
F 2i 0.171 0.641 0.601
F 2i 0.568 0.014 0.811
F 2i 0.190 0.901 0.764
Rb has 6 or 7 F at 2.71–3.28 Å; Xe has 2 F at 1.98–2.01 Å.
Volume 21.90 Å³/atom. Energy +8.9 meV/atom.

S26, with 30 atoms in the cell that was calculated:
P1; a 4.370, b 10.694, c 14.242, α 81.0, β 89.9, γ 89.9
Rb 0.271 0.273 0.642
Rb 0.780 0.897 0.199
Rb 0.284 0.921 0.963
Rb 0.787 0.570 0.550
Rb 0.282 0.595 0.314
Rb 0.770 0.218 0.870
Xe 0.181 0.243 0.111
Xe 0.685 0.249 0.401
Xe 0.283 0.888 0.443
Xe 0.838 0.941 0.699
Xe 0.337 0.550 0.814
Xe 0.784 0.604 0.070
F 0.290 0.459 0.489
F 0.783 0.723 0.368
F 0.847 0.167 0.197
F 0.353 0.325 0.315
F 0.018 0.164 0.485
F 0.294 0.003 0.317
F 0.151 0.844 0.781
F 0.772 0.381 0.702
F 0.273 0.771 0.567
F 0.525 0.034 0.611
F 0.766 0.720 0.945
F 0.652 0.647 0.732
F 0.785 0.033 0.024
F 0.272 0.110 0.810
F 0.022 0.457 0.901
F 0.281 0.769 0.145
F 0.803 0.490 0.195
F 0.514 0.328 0.027
Rb has 6 or 7 F at 2.67–3.16 Å; Xe has 2 F at 1.98–2.01 Å.
Volume 21.91 Å³/atom. Energy +9.0 meV/atom.

S27, with 60 atoms in the cell that was calculated:
P-1; a 3.976, b 6.868, c 46.401, α 91.2, β 90.4, γ 90.1
Rb 2i 0.774 0.304 0.385
Rb 2i 0.775 0.800 0.347
Rb 2i 0.753 0.258 0.055
Rb 2i 0.751 0.752 0.014
Rb 2i 0.271 0.295 0.318
Rb 2i 0.268 0.789 0.278
Xe 2i 0.213 0.724 0.518
Xe 2i 0.686 0.201 0.576
Xe 2i 0.260 0.776 0.189
Xe 2i 0.764 0.283 0.238
Xe 2i 0.254 0.763 0.094
Xe 2i 0.756 0.270 0.143
F 2i 0.531 0.623 0.547
F 2i 0.012 0.420 0.574
F 2i 0.279 0.548 0.366
F 2i 0.640 0.022 0.426
F 2i 0.272 0.056 0.367
F 2i 0.106 0.185 0.513
F 2i 0.260 0.486 0.190
F 2i 0.763 0.574 0.237
F 2i 0.252 0.502 0.034
F 2i 0.254 0.473 0.096
F 2i 0.253 0.054 0.096
F 2i 0.252 0.008 0.034
F 2i 0.260 0.067 0.190
F 2i 0.764 0.992 0.237
F 2i 0.756 0.561 0.143
F 2i 0.770 0.545 0.298
F 2i 0.769 0.039 0.298
F 2i 0.756 0.979 0.143
Rb has 6 or 8 F at 2.73–3.11 Å; Xe has 2 F at 1.97–2.01 Å.
Volume 21.11 Å³/atom. Energy +9.0 meV/atom.

S28, with 60 atoms in the cell that was calculated:
Pm; a 13.399, b 5.623, c 17.653, α 90.0, β 99.9, γ 90.0
Rb 1a 0.076 0.000 0.199
Rb 1a 0.652 0.000 0.554
Rb 1b 0.522 0.500 0.402
Rb 1b 0.215 0.500 0.341
Rb 1a 0.349 0.000 0.474
Rb 1a 0.085 0.000 0.973
Rb 1b 0.789 0.500 0.701
Rb 1b 0.484 0.500 0.619
Rb 1a 0.755 0.000 0.845
Rb 1a 0.380 0.000 0.254
Rb 1b 0.231 0.500 0.116
Rb 1b 0.890 0.500 0.988
Xe 1b 0.859 0.500 0.503
Xe 1b 0.882 0.500 0.245
Xe 1a 0.701 0.000 0.329
Xe 1a 0.040 0.000 0.423
Xe 1b 0.169 0.500 0.831
Xe 1b 0.198 0.500 0.593
Xe 1a 0.998 0.000 0.690
Xe 1a 0.385 0.000 0.755
Xe 1b 0.537 0.500 0.157
Xe 1b 0.565 0.500 0.894
Xe 1a 0.371 0.000 0.989
Xe 1a 0.720 0.000 0.073
F 1b 0.087 0.500 0.204
F 1b 0.652 0.500 0.556
F 1a 0.816 0.000 0.173
F 1a 0.795 0.000 0.431
F 1b 0.761 0.500 0.404
F 1b 0.791 0.500 0.142
F 1a 0.512 0.000 0.401
F 1a 0.218 0.000 0.330
F 1a 0.605 0.000 0.229
F 1a 0.944 0.000 0.322
F 1b 0.973 0.500 0.348
F 1b 0.632 0.500 0.258
F 1b 0.357 0.500 0.478
F 1b 0.091 0.500 0.986
F 1a 0.141 0.000 0.520
F 1a 0.939 0.000 0.578
F 1b 0.026 0.500 0.775
F 1b 0.102 0.500 0.493
F 1a 0.055 0.000 0.803
F 1a 0.475 0.000 0.608
F 1a 0.774 0.000 0.695
F 1a 0.240 0.000 0.704
F 1b 0.299 0.500 0.691
F 1b 0.954 0.500 0.604
F 1b 0.771 0.500 0.848
F 1b 0.376 0.500 0.262
F 1a 0.530 0.000 0.808
F 1a 0.476 0.000 0.084
F 1b 0.439 0.500 0.058
F 1b 0.493 0.500 0.785
F 1a 0.227 0.000 0.115
F 1a 0.890 0.000 0.981
F 1a 0.261 0.000 0.897
F 1a 0.626 0.000 0.972
F 1b 0.641 0.500 0.002
F 1b 0.314 0.500 0.884
Rb has 5 to 7 F at 2.64–3.22 Å (uncounted ones from 3.21); Xe has 2 F at 1.99–2.01 Å.
Volume 21.84 Å³/atom. Energy +9.1 meV/atom.

S29, with 60 atoms in the cell that was calculated:
P1; a 3.905, b 15.919, c 21.910, α 77.2, β 85.0, γ 83.0
Rb 0.893 0.428 0.178
Rb 0.503 0.360 0.033
Rb 0.490 0.543 0.870
Rb 0.911 0.580 0.008
Rb 0.901 0.081 0.508
Rb 0.503 0.021 0.363
Rb 0.493 0.207 0.202
Rb 0.910 0.244 0.344
Rb 0.895 0.761 0.843
Rb 0.500 0.694 0.698
Rb 0.497 0.866 0.533
Rb 0.906 0.913 0.673
Xe 0.099 0.682 0.183
Xe 0.637 0.093 0.040
Xe 0.147 0.274 0.881
Xe 0.364 0.828 0.019
Xe 0.874 0.338 0.521
Xe 0.604 0.756 0.374
Xe 0.125 0.936 0.211
Xe 0.189 0.478 0.356
Xe 0.192 0.024 0.845
Xe 0.648 0.433 0.711
Xe 0.114 0.601 0.545
Xe 0.495 0.181 0.683
F 0.395 0.680 0.930
F 0.002 0.446 0.946
F 0.994 0.289 0.120
F 0.401 0.500 0.090
F 0.385 0.570 0.215
F 0.633 0.412 0.805
F 0.092 0.249 0.975
F 0.654 0.720 0.057
F 0.817 0.794 0.151
F 0.206 0.293 0.788
F 0.667 0.112 0.946
F 0.070 0.937 0.985
F 0.391 0.344 0.264
F 0.001 0.112 0.279
F 0.001 0.943 0.448
F 0.410 0.157 0.422
F 0.120 0.222 0.555
F 0.605 0.076 0.133
F 0.072 0.912 0.305
F 0.457 0.368 0.397
F 0.628 0.455 0.488
F 0.179 0.955 0.118
F 0.629 0.778 0.280
F 0.907 0.588 0.320
F 0.404 0.002 0.593
F 0.002 0.777 0.613
F 0.993 0.620 0.786
F 0.400 0.833 0.756
F 0.502 0.917 0.875
F 0.578 0.735 0.467
F 0.092 0.582 0.639
F 0.767 0.068 0.714
F 0.887 0.134 0.814
F 0.139 0.614 0.452
F 0.661 0.454 0.618
F 0.229 0.297 0.653
Rb has 6 or 7 F at 2.73–3.11 Å; Xe has 2 F at 1.99–2.00 Å.
Volume 21.93 Å³/atom. Energy +9.1 meV/atom.

S37, with 10 atoms in the cell that was calculated:
P21; a 4.257, b 5.487, c 9.543, α 90.0, β 99.0, γ 90.0
Rb 2a 0.792 0.212 0.093
Xe 2a 0.697 0.201 0.652
F 2a 0.545 0.394 0.328
F 2a 0.234 0.215 0.918
F 2a 0.059 0.005 0.372
Rb has 6 F at 2.68–2.96 Å; Xe has 2 F at 2.00 Å.
Volume 22.02 Å³/atom. Energy +9.5 meV/atom.
By those neighbours, the Rb polyhedra share corners and edges with one another and form sheets; no two Xe share an anion. All the bonds between cations and anions together form sheets.

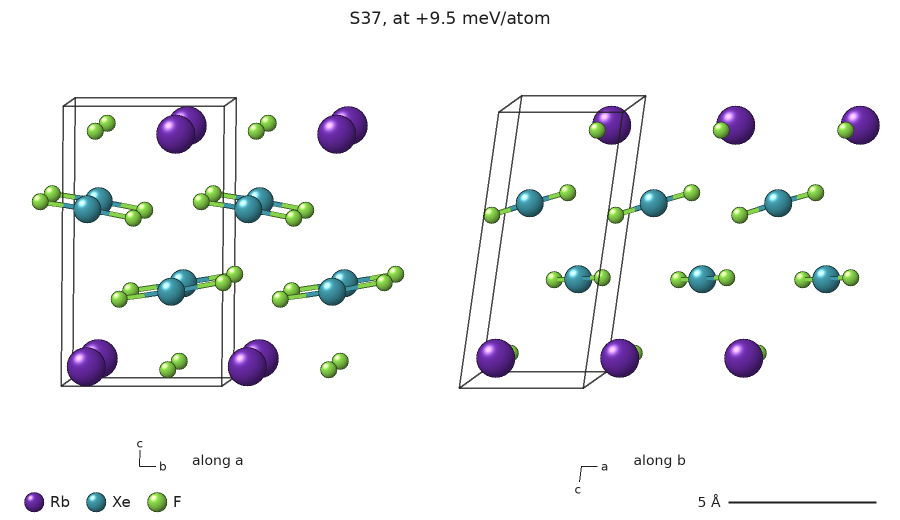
S37, at +9.5 meV/atom, seen along a (left) and along b (right), with its conventional cell outlined. The bonds of Rb are left out.

S48, with 20 atoms in the cell that was calculated:
P1; a 4.340, b 10.901, c 10.931, α 60.2, β 89.9, γ 89.9
Rb 0.830 0.419 0.412
Rb 0.329 0.610 0.564
Rb 0.823 0.428 0.905
Rb 0.322 0.602 0.072
Xe 0.330 0.171 0.786
Xe 0.828 0.859 0.191
Xe 0.328 0.174 0.281
Xe 0.827 0.855 0.695
F 0.830 0.442 0.650
F 0.329 0.586 0.327
F 0.542 0.166 0.447
F 0.031 0.862 0.527
F 0.519 0.866 0.323
F 0.028 0.163 0.652
F 0.823 0.430 0.155
F 0.323 0.600 0.821
F 0.632 0.168 0.925
F 0.136 0.862 0.054
F 0.623 0.853 0.860
F 0.116 0.176 0.118
Rb has 6 F at 2.68–2.88 Å; Xe has 2 F at 2.00 Å.
Volume 22.44 Å³/atom. Energy +10.2 meV/atom.
By those neighbours, the Rb polyhedra share corners and edges with one another and form sheets; no two Xe share an anion. All the bonds between cations and anions together form sheets.

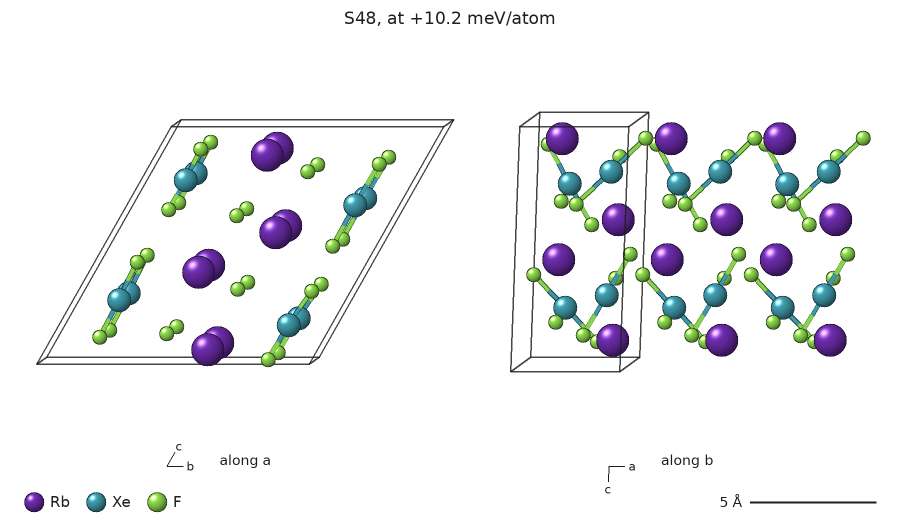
S48, at +10.2 meV/atom, seen along a (left) and along b (right), with its conventional cell outlined. The bonds of Rb are left out.

S52, with 30 atoms in the cell that was calculated:
P1; a 4.322, b 10.949, c 14.503, α 79.0, β 89.4, γ 89.2
Rb 0.269 0.726 0.355
Rb 0.777 0.116 0.800
Rb 0.269 0.067 0.027
Rb 0.778 0.440 0.464
Rb 0.269 0.403 0.691
Rb 0.777 0.776 0.128
Xe 0.294 0.782 0.875
Xe 0.754 0.736 0.602
Xe 0.263 0.105 0.553
Xe 0.782 0.060 0.280
Xe 0.275 0.440 0.215
Xe 0.764 0.402 0.941
F 0.271 0.555 0.518
F 0.775 0.288 0.637
F 0.019 0.878 0.776
F 0.468 0.646 0.700
F 0.038 0.834 0.507
F 0.549 0.010 0.650
F 0.056 0.164 0.186
F 0.774 0.612 0.298
F 0.977 0.192 0.454
F 0.508 0.961 0.378
F 0.544 0.295 0.048
F 0.492 0.332 0.322
F 0.775 0.955 0.968
F 0.271 0.887 0.186
F 0.058 0.544 0.105
F 0.271 0.231 0.857
F 0.986 0.513 0.836
F 0.570 0.681 0.970
Rb has 6 F at 2.69–2.88 Å; Xe has 2 F at 2.00 Å.
Volume 22.45 Å³/atom. Energy +10.2 meV/atom.
By those neighbours, the Rb polyhedra share corners and edges with one another and form sheets; no two Xe share an anion. All the bonds between cations and anions together form sheets.

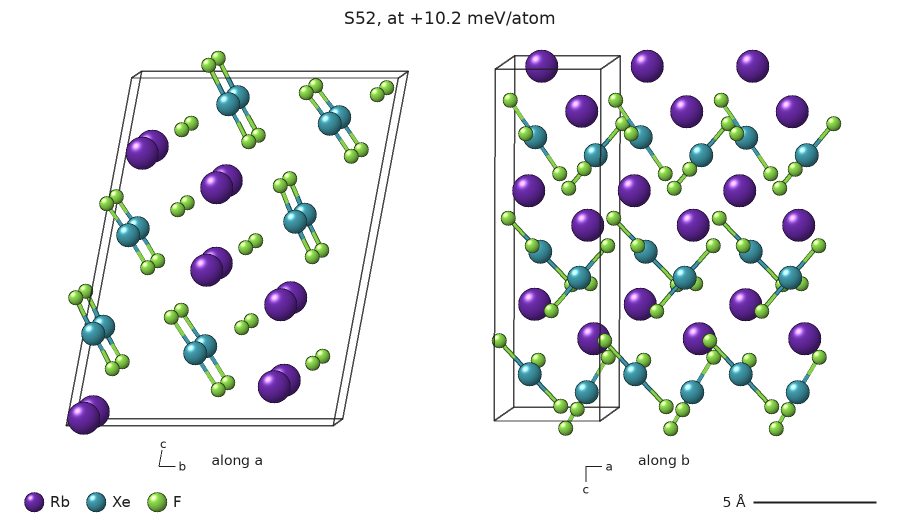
S52, at +10.2 meV/atom, seen along a (left) and along b (right), with its conventional cell outlined. The bonds of Rb are left out.

The lowest state's formation energy from the elements is -1.404 eV per atom. It lies at +37.2 meV/atom against the lowest mixture of the competing phases that were tried. At 0 K in this potential, RbXeF3 is unstable against decomposition into RbF and XeF2. In this potential, at 100, 200 and 300 K RbXeF3 is unstable, and would split into RbF and XeF2; at 450, 600, 750 and 900 K it is unstable, and would split into RbF and XeF2 gas.
